# The statistical mechanics of Sc3Si2As3F32

The nominal charges in Sc3Si2As3F32 are Sc +3, Si +4, As +5 and F -1. This works out the orderings within each of its polymorphs, which polymorph is lowest at each temperature, and whether it would split into other compounds. These energies come from a learned interatomic potential, not from DFT, and are for static structures at zero pressure. Heights are in meV per atom above the lowest state that the search found. A structure is given by its space group, its conventional cell in Å and degrees, and one atom of each site, with its Wyckoff position and fractional coordinates. Wave vectors and meshes refer to the primitive cell that was calculated, which isn't always the one printed. An atom's neighbours are those within 1.2 times the distance of its nearest, with each distance scaled by the two atoms' covalent radii, and any within the sum of those radii.

## Exchanges

The energy in eV to exchange two atoms and relax, from the cheapest to the dearest exchange tried:
In S1, in a cell of 40 atoms: Si with Sc, 2.87 to 3.73; Si with As, 0.76 to 1.43; Sc with As, 0.73 to 7.94.
In S2, in a cell of 40 atoms: Si with Sc, 2.66 to 3.61; Si with As, 0.77 to 2.20; Sc with As, 0.74 to 7.73.
In S3, in a cell of 40 atoms: Si with Sc, 2.48 to 3.99; Si with As, 0.85 to 1.08; Sc with As, 1.78 to 7.91.
In S4, in a cell of 40 atoms: Si with Sc, 2.52 to 4.05; Si with As, 0.69 to 2.18; Sc with As, 1.64 to 7.90.
In S5, in a cell of 40 atoms: Si with Sc, 2.91 to 3.94; Si with As, 0.75 to 2.29; Sc with As, 1.62 to 7.70.
In S6, in a cell of 40 atoms: Si with Sc, 2.41 to 4.01; Si with As, 0.86 to 1.66; Sc with As, 1.85 to 7.76.
In S7, in a cell of 40 atoms: Si with Sc, 2.98 to 4.01; Si with As, 0.78 to 1.98; Sc with As, 0.83 to 7.73.
In S8, in a cell of 40 atoms: Si with Sc, 2.52 to 4.05; Si with As, 0.90 to 2.17; Sc with As, 1.64 to 7.84.
In S9, in a cell of 40 atoms: Si with Sc, 2.74 to 3.63; Si with As, 0.71 to 1.76; Sc with As, 1.08 to 7.84.
In S10, in a cell of 40 atoms: Si with Sc, 2.96 to 3.86; Si with As, 0.74 to 2.02; Sc with As, 1.03 to 7.84.
In S11, in a cell of 40 atoms: Si with Sc, 2.65 to 3.57; Si with As, 0.72 to 1.96; Sc with As, 0.84 to 7.83.
In S12, in a cell of 40 atoms: Si with Sc, 2.89 to 3.85; Si with As, 0.74 to 1.98; Sc with As, 1.03 to 7.85.

## Competing phases

53 phases of these elements were relaxed in the same potential. They are known or predicted structures, some with an element swapped. The lowest mixture of them with the composition Sc3Si2As3F32, by shares of the atoms, with formation energies in eV per atom:
0.4500 of AsF5 (P63/mmc), -2.1709
0.2500 of SiF4 (I-43m), -3.3984
0.3000 of ScF3 (R-3c), -4.2411
The mixture's formation energy is -3.0988 and that of the lowest state of Sc3Si2As3F32 is -3.0827 eV per atom, so the crystal lies 16.1 meV/atom above the mixture at 0 K, without zero-point energy. At 0 K in this potential, Sc3Si2As3F32 is unstable against decomposition into AsF5, SiF4 and ScF3. A competing phase that the list lacks would raise that height.

Other phases, with the space group that each started in, its formation energy in eV per atom and its height in meV per atom above that mixture's plane, which isn't unique, as the mixture has fewer phases than elements:
AsF4 (P21/m) -2.195, 0
AsF3 (Pna21) -2.223, +8
AsF4 (P1) -2.186, +9
AsF3 (Ama2) -2.221, +9
AsF5 (P21/c) -2.159, +12
As2F7 (P21/m) -2.196, +15
ScF3 (Pnma) -4.200, +41
AsF5 (I4/m) -2.126, +44
As2F13 (P-1) -1.659, +488
F2 (Cmce) 0.000, +2052
F2 (C2/c) 0.000, +2052
F2 (C2/m) 0.000, +2052
As (R-3m) 0.000, +2765
As (Cmce) 0.004, +2770
As (Pm-3m) 0.123, +2888
SiAs2 (Pbam) -0.091, +4681
ScAs (Fm-3m) -1.526, +5260
Si3As4 (P-43m) -0.046, +5299
SiAs (C2/m) -0.099, +5676
SiAs (Cmc21) -0.098, +5676
Sc4As3 (I-43d) -1.310, +6051
Sc3As2 (Pnma) -1.271, +6320
Sc3As2 (P4/m) -1.229, +6363
Sc5As3 (Pnma) -1.197, +6595
Sc2As (P4/nmm) -1.048, +7079
Sc2SiAs (Cmcm) -1.138, +7154
Sc7As3 (I4/mcm) -0.966, +7430
Sc7As3 (P63mc) -0.949, +7446
Sc5As2 (C2/c) -0.876, +7634
Sc10Si3As3 (P-62m) -0.996, +7925
Sc3As (Pnma) -0.796, +8002
Si (Fd-3m) 0.000, +8784
Si (P63/mmc) 0.014, +8798
Si (P63/mmc) 0.103, +8887
Sc3Si5 (Fdd2) -0.576, +8967
ScSi (Cmcm) -0.822, +8974
ScSi2 (Cmcm) -0.484, +8975
ScSi2 (I41/amd) -0.482, +8977
Sc5Si6 (Cmmm) -0.704, +9000
Sc11Si10 (I4/mmm) -0.763, +9082
Sc5Si4 (Pnma) -0.783, +9126
Sc3Si2 (P4/mbm) -0.735, +9264
Sc5Si3 (P63/mcm) -0.785, +9264
Sc (P63/mmc) 0.000, +10808
Sc (Fm-3m) 0.056, +10865
Sc (Im-3m) 0.091, +10900

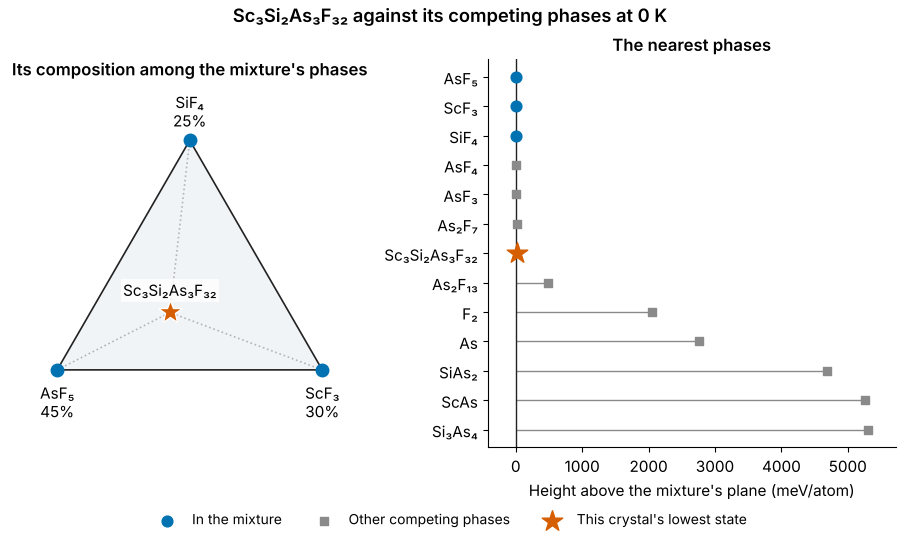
At 0 K the lowest state of Sc3Si2As3F32 lies 16.1 meV/atom above the lowest mixture of the competing phases that were tried, which by shares of the atoms is 45% AsF5, 30% ScF3 and 25% SiF4. On the right, the lowest form of each nearby phase is set against a plane through the mixture's energies. With fewer phases than elements that plane isn't unique, so the other phases' heights depend on its choice.

## The polymorphs against temperature

A polymorph is one ordered structure, or one framework with all its orderings, and states of nearly the same structure count as one. Its free energy is its static energy, with the free energy of its own orderings if it has any, plus harmonic vibrations, which for a framework are interpolated between those of up to three orderings. The symmetry copies of a framework's lowest ordering don't count as entropy in it. Polymorphs don't mix: at each temperature the crystal takes the one of lowest free energy. The harmonic estimate flatters floppy frameworks, above all when hot, and knows nothing of melting. Orderings are worked out for only a few frameworks at most, so any other polymorph has no entropy of mixing, and its free energy is an upper bound.

The polymorphs in order of free energy at 300 K, with the space group (at a tolerance of its own, so it can differ from the other tables') and the volume in Å³/atom of the lowest state, and the energy in meV per atom above the products: static, and then the free energy at 100, 300, 600 and 900 K:
S1, P1, 14.61: +16.1; +20.5, +50.0, +115.5, +177.6
S4, P1, 15.06: +16.6; +21.0, +50.3, +115.6, +177.6
S3, P1, 14.39: +16.3; +20.8, +50.4, +116.0, +178.4
S20, P1, 14.97: +18.1; +22.0, +50.4, +114.3, +174.9
S2, P1, 14.93: +16.2; +20.7, +50.4, +116.3, +178.8
S6, P1, 14.78: +16.7; +21.2, +50.8, +116.5, +178.9
S7, P1, 14.92: +17.0; +21.4, +50.9, +116.4, +178.6
S14, P1, 14.85: +17.5; +21.8, +51.0, +116.1, +177.9
S8, P1, 15.09: +17.2; +21.6, +51.1, +116.5, +178.7
S13, P1, 15.14: +17.3; +21.8, +51.2, +116.6, +178.6 (its lowest state is S10)
S36, P1, 15.28: +18.8; +22.7, +51.2, +115.2, +175.9
S25, P1, 14.90: +18.1; +22.3, +51.2, +115.9, +177.2 (its lowest state is S22)
S9, P1, 14.69: +17.2; +21.7, +51.2, +116.8, +179.0
S11, P1, 15.12: +17.3; +21.8, +51.4, +117.0, +179.2
S5, P1, 14.92: +16.6; +21.4, +51.4, +117.7, +180.7
S95, P1, 14.75: +21.8; +24.9, +52.2, +114.2, +173.0
S85, P1, 14.94: +21.5; +24.8, +52.3, +114.8, +173.9
S81, P1, 14.68: +21.2; +24.7, +52.6, +115.6, +175.2
S79, P1, 14.77: +21.0; +24.6, +52.6, +115.8, +175.6
S106, P1, 14.52: +22.4; +25.9, +53.0, +115.2, +174.1
S116, P1, 15.25: +22.6; +26.0, +53.6, +116.3, +175.6
S166, P1, 15.97: +23.7; +26.9, +54.0, +115.8, +174.3
S175, P1, 14.80: +23.9; +27.2, +54.1, +115.9, +174.3
S96, P1, 14.13: +21.8; +25.8, +54.2, +118.2, +178.8 (vibrations borrowed from the most alike state)
S163, P1, 15.15: +23.6; +26.8, +54.3, +116.5, +175.4
S179, P1, 14.88: +24.0; +27.1, +54.3, +116.2, +174.7
S157, P1, 14.87: +23.5; +27.1, +54.4, +116.7, +175.7 (its lowest state is S154)
S224, P-1, 15.63: +25.5; +30.5, +61.0, +128.1, +191.8
S785, P1, 17.07: +39.5; +44.6, +74.4, +140.7, +203.7 (vibrations borrowed from the most alike state)

Would Sc3Si2As3F32 split into other compounds? At each temperature in K, its lowest polymorph, that polymorph's free energy in meV per atom above the products', so that it splits where this is positive, and the reaction:
0 (static): S1, +16.1; Sc3Si2As3F32 → 3 AsF5 + 2 SiF4 + 3 ScF3
100: S1, +20.5; Sc3Si2As3F32 → 3 AsF5 + 2 SiF4 + 3 ScF3
200: S1, +27.0; Sc3Si2As3F32 → 3 ScF3 + 3 AsF5 (gas) + 2 SiF4 (gas)
300: S1, +50.0; Sc3Si2As3F32 → 3 ScF3 + 3 AsF5 (gas) + 2 SiF4 (gas)
450: S20, +82.9; Sc3Si2As3F32 → 3 ScF3 + 3 AsF5 (gas) + 2 SiF4 (gas)
600: S95, +114.2; Sc3Si2As3F32 → 3 ScF3 + 3 AsF5 (gas) + 2 SiF4 (gas)
750: S95, +143.9; Sc3Si2As3F32 → 3 ScF3 + 3 AsF5 (gas) + 2 SiF4 (gas)
900: S95, +173.0; Sc3Si2As3F32 → 3 ScF3 + 3 AsF5 (gas) + 2 SiF4 (gas)

In this potential, at 100 K Sc3Si2As3F32 is unstable, and would split into AsF5, ScF3 and SiF4; at 200, 300, 450, 600, 750 and 900 K it is unstable, and would split into ScF3, AsF5 gas and SiF4 gas. The products are the lowest mixture of the competing phases at each temperature, as ordered harmonic solids or ideal gases at 1 bar. There are no liquids, so a temperature at which a gas appears is rough. They form no solid solutions, which flatters a hot crystal. Nothing here says how fast it would split. AsF5 had over 1% of imaginary modes in a small supercell, which were counted as real, so the products' free energy is rough.

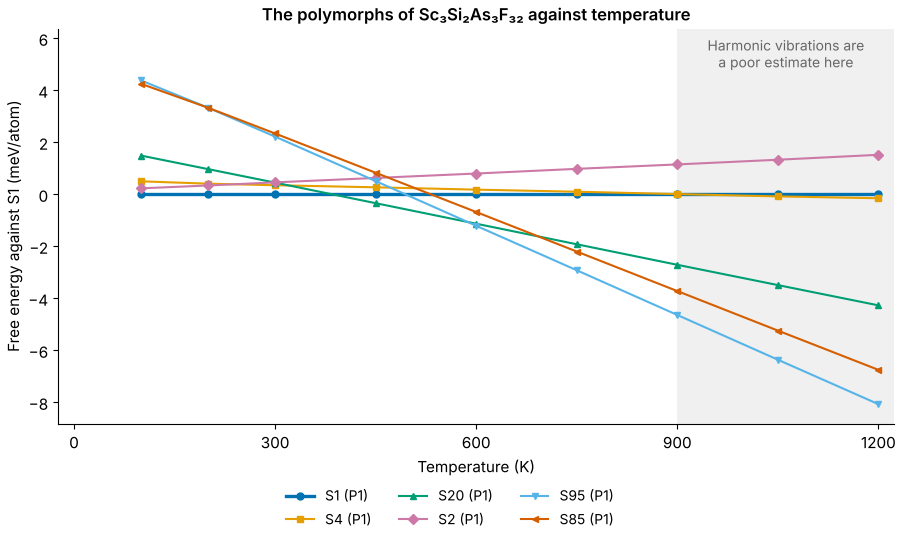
The free energies of the 6 polymorphs that come nearest to the lowest at some temperature up to 900 K, each with harmonic vibrations and any orderings of its own. The lowest is S1 from 100 to 300 K, S20 at 450 K and S95 from 600 to 900 K. The next is S4 at 300 K, 0.4 meV/atom higher, and S85 at 900 K, 0.9 meV/atom higher.

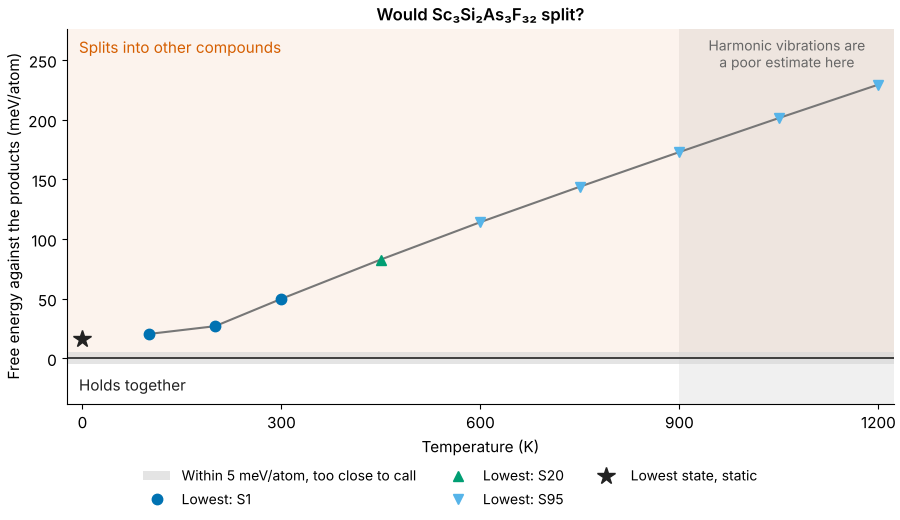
The free energy of the lowest polymorph against the lowest products at each temperature, in the learned potential with harmonic vibrations on both sides. It lies at +50.0 meV/atom at 300 K and +173.0 at 900 K. The products are ScF3, AsF5 gas and SiF4 gas at 300 K, and the same at 900 K. They form no solid solutions, and nothing is allowed to melt.
